# Thermal conductivity of the lattice: Na4Li4In5Cu5P6, polymorph S4

The DFT runs are in VASP (r²SCAN+rVV10).

The nominal charges in Na4Li4In5Cu5P6 are Na +1, Li +1, In +1, Cu +1 and P -3.

The phonons here are calculated in the learned interatomic potential that was used for the structure search.

Phonons carry heat in two ways. Each mode travels as a particle until it is scattered, which gives κ = Σ c·v·v·τ/V from its heat capacity c, group velocity v and lifetime τ. Where branches lie closer together than their widths, heat also passes between them like a wave. That second part, the coherence, comes from the terms of the Green–Kubo formula that join two different branches at one wave vector, each weighted by a Lorentzian of their difference in frequency with the sum of their widths. It is negligible in simple crystals, but its share grows with temperature, and it can dominate in large or soft cells. Both need the modes' widths, and so the cubic part of the energy.

## Polymorph S4

The structure (48 atoms in the primitive cell) is at rest in the potential, and its harmonic constants come from a supercell of 2544 atoms.

### How anharmonic it is

Six supercells were drawn at each temperature from the harmonic phonons' own distribution of displacements, with zero-point motion and without modes under 0.3 THz. The measure is the rms of the force that the harmonic constants miss, over the rms of the whole force. The test's supercell is smaller than the phonons', and has harmonic constants of its own. Perturbation theory is taken here to be rough where that passes 0.4.

| T (K) | All atoms | Li | Na | P | Cu | In |
| --- | --- | --- | --- | --- | --- | --- |
| 100 | 0.192 | 0.226 | 0.161 | 0.182 | 0.220 | 0.165 |
| 300 | 0.284 | 0.301 | 0.270 | 0.273 | 0.307 | 0.277 |
| 600 | 0.420 | 0.541 | 0.387 | 0.413 | 0.432 | 0.363 |

### Third-order force constants

Each atom of the primitive cell was moved by ±0.03 Å along each axis, together with each atom within 5.68 Å of it, in a supercell of 144 atoms. That took 71,784 supercells. From the force F on a third atom, Φ = −[F(+,+) − F(+,−) − F(−,+) + F(−,−)]/(4h²), where h is the step. The constants were kept for the 42,516 ordered sets of three atoms, the first in the primitive cell, that all lie within that range of one another. They should not depend on the order of the three, and averaging over the orders changed them by 2.16%. They should also sum to zero over any one atom, since moving the whole crystal costs nothing. The cut-off breaks that rule slightly, and restoring it changed them by 1.68%.

### Widths

A mode decays into two others, or merges with one, at a rate given by the golden rule, and its width is that rate over 2π. The sum runs over a mesh of 90 wave vectors, of which 46 are distinct, with tetrahedra for the conservation of energy. Natural isotopes add a width that doesn't depend on temperature. Widths here are full widths in THz, and a lifetime is τ = 1/(2π × width). These are the optical modes at Γ. The rule fails for a mode that is wider than its frequency, and overstates the isotopes' width in a flat branch. No separate long-range electric term is added to the phonons, so the splitting of longitudinal from transverse optical modes is missing at Γ and rough near it.

| Mode | THz | Width at 100 K | 300 K | 600 K | From isotopes | Lifetime at 300 K (ps) |
| --- | --- | --- | --- | --- | --- | --- |
| 4 | 0.97 | 0.0234 | 0.0772 | 0.1562 | 0.0001 | 2.06 |
| 5 | 1.18 | 0.0094 | 0.0351 | 0.0720 | 0.0000 | 4.54 |
| 6 | 1.39 | 0.0120 | 0.0429 | 0.0878 | 0.0000 | 3.70 |
| 7 | 1.44 | 0.0207 | 0.0724 | 0.1475 | 0.0001 | 2.19 |
| 8 | 1.50 | 0.0255 | 0.0889 | 0.1808 | 0.0001 | 1.79 |
| 9 | 1.52 | 0.0209 | 0.0739 | 0.1508 | 0.0001 | 2.15 |
| 10 | 1.57 | 0.0156 | 0.0580 | 0.1190 | 0.0001 | 2.74 |
| 11 | 1.64 | 0.0118 | 0.0429 | 0.0878 | 0.0000 | 3.71 |
| 12 | 1.68 | 0.0190 | 0.0684 | 0.1398 | 0.0000 | 2.33 |
| 13 | 1.71 | 0.0148 | 0.0532 | 0.1087 | 0.0001 | 2.99 |
| 14 | 1.75 | 0.0102 | 0.0387 | 0.0796 | 0.0000 | 4.11 |
| 15 | 1.78 | 0.0100 | 0.0395 | 0.0817 | 0.0000 | 4.02 |
| 16 | 1.85 | 0.0225 | 0.0815 | 0.1668 | 0.0001 | 1.95 |
| 17 | 1.90 | 0.0220 | 0.0797 | 0.1631 | 0.0001 | 1.99 |
| 18 | 2.00 | 0.0142 | 0.0544 | 0.1126 | 0.0001 | 2.92 |
| 19 | 2.06 | 0.0310 | 0.1041 | 0.2112 | 0.0003 | 1.52 |
| 20 | 2.08 | 0.0147 | 0.0570 | 0.1180 | 0.0005 | 2.77 |
| 21 | 2.09 | 0.0110 | 0.0452 | 0.0940 | 0.0001 | 3.52 |
| 22 | 2.19 | 0.0118 | 0.0466 | 0.0964 | 0.0003 | 3.39 |
| 23 | 2.22 | 0.0232 | 0.0827 | 0.1688 | 0.0005 | 1.91 |
| 24 | 2.30 | 0.0357 | 0.1154 | 0.2332 | 0.0004 | 1.37 |
| 25 | 2.34 | 0.0182 | 0.0635 | 0.1296 | 0.0001 | 2.50 |
| 26 | 2.38 | 0.0092 | 0.0373 | 0.0773 | 0.0007 | 4.19 |
| 27 | 2.49 | 0.0137 | 0.0519 | 0.1067 | 0.0005 | 3.04 |
| 28 | 2.54 | 0.0603 | 0.1960 | 0.3967 | 0.0009 | 0.808 |
| 29 | 2.59 | 0.0279 | 0.0987 | 0.2020 | 0.0003 | 1.61 |
| 30 | 2.62 | 0.0182 | 0.0671 | 0.1377 | 0.0005 | 2.35 |
| 31 | 2.64 | 0.0184 | 0.0706 | 0.1458 | 0.0005 | 2.24 |
| 32 | 2.67 | 0.0220 | 0.0828 | 0.1701 | 0.0004 | 1.91 |
| 33 | 2.68 | 0.0232 | 0.0841 | 0.1721 | 0.0004 | 1.88 |
| 34 | 2.74 | 0.0206 | 0.0736 | 0.1504 | 0.0003 | 2.15 |
| 35 | 2.86 | 0.0199 | 0.0704 | 0.1440 | 0.0006 | 2.24 |
| 36 | 2.95 | 0.0150 | 0.0653 | 0.1376 | 0.0022 | 2.36 |
| 37 | 3.01 | 0.0408 | 0.1357 | 0.2751 | 0.0017 | 1.16 |
| 38 | 3.06 | 0.0249 | 0.0841 | 0.1708 | 0.0003 | 1.89 |
| 39 | 3.10 | 0.0329 | 0.1134 | 0.2315 | 0.0010 | 1.39 |
| 40 | 3.14 | 0.0400 | 0.1308 | 0.2647 | 0.0004 | 1.21 |
| 41 | 3.19 | 0.0571 | 0.1829 | 0.3692 | 0.0006 | 0.867 |
| 42 | 3.30 | 0.0518 | 0.1629 | 0.3282 | 0.0004 | 0.975 |
| 43 | 3.37 | 0.0242 | 0.0817 | 0.1660 | 0.0003 | 1.94 |
| 44 | 3.39 | 0.0216 | 0.0767 | 0.1567 | 0.0004 | 2.06 |
| 45 | 3.44 | 0.0376 | 0.1258 | 0.2555 | 0.0009 | 1.26 |
| 46 | 3.47 | 0.0302 | 0.1084 | 0.2217 | 0.0002 | 1.47 |
| 47 | 3.52 | 0.0319 | 0.1108 | 0.2260 | 0.0008 | 1.43 |
| 48 | 3.56 | 0.0339 | 0.1166 | 0.2374 | 0.0004 | 1.36 |
| 49 | 3.67 | 0.0586 | 0.1881 | 0.3805 | 0.0013 | 0.840 |
| 50 | 3.69 | 0.0780 | 0.2475 | 0.5000 | 0.0034 | 0.634 |
| 51 | 3.74 | 0.0534 | 0.1923 | 0.3976 | 0.0004 | 0.826 |
| 52 | 3.79 | 0.0417 | 0.1470 | 0.3020 | 0.0004 | 1.08 |
| 53 | 3.85 | 0.0237 | 0.0939 | 0.1950 | 0.0002 | 1.69 |
| 54 | 3.92 | 0.0301 | 0.1080 | 0.2216 | 0.0005 | 1.47 |
| 55 | 3.95 | 0.0285 | 0.1133 | 0.2356 | 0.0004 | 1.40 |
| 56 | 4.05 | 0.0319 | 0.1180 | 0.2432 | 0.0007 | 1.34 |
| 57 | 4.08 | 0.0345 | 0.1482 | 0.3119 | 0.0006 | 1.07 |
| 58 | 4.09 | 0.0384 | 0.1476 | 0.3062 | 0.0008 | 1.07 |
| 59 | 4.11 | 0.0298 | 0.1052 | 0.2152 | 0.0006 | 1.50 |
| 60 | 4.28 | 0.0318 | 0.1115 | 0.2277 | 0.0003 | 1.42 |
| 61 | 4.28 | 0.0244 | 0.0907 | 0.1865 | 0.0002 | 1.75 |
| 62 | 4.31 | 0.0264 | 0.0995 | 0.2048 | 0.0001 | 1.60 |
| 63 | 4.42 | 0.0336 | 0.1213 | 0.2487 | 0.0004 | 1.31 |
| 64 | 4.51 | 0.0530 | 0.1736 | 0.3517 | 0.0024 | 0.904 |
| 65 | 4.64 | 0.0430 | 0.1504 | 0.3073 | 0.0004 | 1.06 |
| 66 | 4.64 | 0.0457 | 0.1464 | 0.2960 | 0.0017 | 1.07 |
| 67 | 4.71 | 0.0381 | 0.1367 | 0.2801 | 0.0008 | 1.16 |
| 68 | 4.73 | 0.0580 | 0.1876 | 0.3796 | 0.0007 | 0.845 |
| 69 | 4.82 | 0.0388 | 0.1323 | 0.2697 | 0.0005 | 1.20 |
| 70 | 4.86 | 0.0503 | 0.1619 | 0.3278 | 0.0011 | 0.976 |
| 71 | 4.90 | 0.0589 | 0.1859 | 0.3752 | 0.0039 | 0.839 |
| 72 | 4.96 | 0.0442 | 0.1437 | 0.2909 | 0.0007 | 1.10 |
| 73 | 5.00 | 0.0404 | 0.1399 | 0.2859 | 0.0007 | 1.13 |
| 74 | 5.03 | 0.0305 | 0.1034 | 0.2108 | 0.0005 | 1.53 |
| 75 | 5.09 | 0.0426 | 0.1505 | 0.3082 | 0.0015 | 1.05 |
| 76 | 5.12 | 0.0499 | 0.1515 | 0.3045 | 0.0013 | 1.04 |
| 77 | 5.23 | 0.0536 | 0.1682 | 0.3394 | 0.0005 | 0.943 |
| 78 | 5.30 | 0.0696 | 0.2218 | 0.4490 | 0.0025 | 0.710 |
| 79 | 5.34 | 0.0430 | 0.1344 | 0.2711 | 0.0006 | 1.18 |
| 80 | 5.44 | 0.0448 | 0.1369 | 0.2757 | 0.0028 | 1.14 |
| 81 | 5.56 | 0.0555 | 0.1703 | 0.3430 | 0.0008 | 0.930 |
| 82 | 5.63 | 0.0440 | 0.1419 | 0.2879 | 0.0020 | 1.11 |
| 83 | 5.67 | 0.0725 | 0.2235 | 0.4498 | 0.0009 | 0.709 |
| 84 | 5.71 | 0.0508 | 0.1588 | 0.3205 | 0.0007 | 0.998 |
| 85 | 5.79 | 0.0636 | 0.1982 | 0.3997 | 0.0033 | 0.790 |
| 86 | 5.93 | 0.0536 | 0.1524 | 0.3037 | 0.0001 | 1.04 |
| 87 | 5.97 | 0.0689 | 0.2145 | 0.4329 | 0.0045 | 0.727 |
| 88 | 6.12 | 0.0964 | 0.3034 | 0.6143 | 0.0127 | 0.503 |
| 89 | 6.18 | 0.0678 | 0.2092 | 0.4225 | 0.0013 | 0.756 |
| 90 | 6.42 | 0.1034 | 0.3437 | 0.6989 | 0.0794 | 0.376 |
| 91 | 6.48 | 0.0845 | 0.2525 | 0.5069 | 0.0438 | 0.537 |
| 92 | 6.56 | 0.0972 | 0.2913 | 0.5848 | 0.1043 | 0.402 |
| 93 | 6.61 | 0.0703 | 0.2083 | 0.4178 | 0.0540 | 0.607 |
| 94 | 6.69 | 0.1158 | 0.3458 | 0.6946 | 0.0056 | 0.453 |
| 95 | 6.81 | 0.1081 | 0.3042 | 0.6063 | 0.0017 | 0.520 |
| 96 | 6.91 | 0.1343 | 0.3825 | 0.7634 | 0.0026 | 0.413 |
| 97 | 7.19 | 0.1416 | 0.4540 | 0.9208 | 0.0817 | 0.297 |
| 98 | 7.25 | 0.0748 | 0.2418 | 0.4907 | 0.0209 | 0.606 |
| 99 | 7.29 | 0.1380 | 0.4193 | 0.8441 | 0.0163 | 0.365 |
| 100 | 7.33 | 0.0854 | 0.2742 | 0.5559 | 0.0016 | 0.577 |
| 101 | 7.37 | 0.1203 | 0.3810 | 0.7704 | 0.0325 | 0.385 |
| 102 | 7.46 | 0.1125 | 0.3375 | 0.6778 | 0.1251 | 0.344 |
| 103 | 7.52 | 0.1074 | 0.3239 | 0.6514 | 0.0239 | 0.458 |
| 104 | 7.64 | 0.1097 | 0.3028 | 0.6021 | 0.0016 | 0.523 |
| 105 | 7.71 | 0.0963 | 0.2829 | 0.5671 | 0.5455 | 0.192 |
| 106 | 7.75 | 0.0805 | 0.2279 | 0.4544 | 0.0730 | 0.529 |
| 107 | 7.84 | 0.0898 | 0.2559 | 0.5101 | 0.0074 | 0.605 |
| 108 | 7.91 | 0.1108 | 0.2958 | 0.5855 | 0.0036 | 0.532 |
| 109 | 8.04 | 0.1263 | 0.3309 | 0.6531 | 0.0012 | 0.479 |
| 110 | 8.12 | 0.1173 | 0.3211 | 0.6382 | 0.0038 | 0.490 |
| 111 | 8.20 | 0.0535 | 0.1364 | 0.2683 | 0.0498 | 0.855 |
| 112 | 8.33 | 0.0918 | 0.2471 | 0.4901 | 0.0010 | 0.641 |
| 113 | 8.42 | 0.0954 | 0.2564 | 0.5081 | 0.0107 | 0.596 |
| 114 | 8.43 | 0.1016 | 0.2843 | 0.5664 | 0.0679 | 0.452 |
| 115 | 8.46 | 0.1183 | 0.3228 | 0.6412 | 0.0227 | 0.461 |
| 116 | 8.56 | 0.1162 | 0.3137 | 0.6225 | 0.0111 | 0.490 |
| 117 | 8.60 | 0.0844 | 0.2148 | 0.4222 | 0.0004 | 0.740 |
| 118 | 8.75 | 0.1177 | 0.3141 | 0.6223 | 0.0095 | 0.492 |
| 119 | 8.90 | 0.1015 | 0.2641 | 0.5211 | 0.0211 | 0.558 |
| 120 | 9.11 | 0.1936 | 0.4814 | 0.9428 | 0.0974 | 0.275 |
| 121 | 9.12 | 0.1415 | 0.3641 | 0.7169 | 0.2029 | 0.281 |
| 122 | 9.13 | 0.0836 | 0.2166 | 0.4269 | 0.0127 | 0.694 |
| 123 | 9.21 | 0.0917 | 0.2433 | 0.4812 | 0.0117 | 0.624 |
| 124 | 9.29 | 0.1030 | 0.2599 | 0.5106 | 0.0030 | 0.605 |
| 125 | 9.64 | 0.1354 | 0.3591 | 0.7096 | 0.0200 | 0.420 |
| 126 | 9.71 | 0.1086 | 0.2832 | 0.5585 | 0.0257 | 0.515 |
| 127 | 9.76 | 0.0987 | 0.2416 | 0.4721 | 0.0288 | 0.589 |
| 128 | 9.81 | 0.1206 | 0.3531 | 0.7078 | 0.6552 | 0.158 |
| 129 | 9.92 | 0.1031 | 0.2513 | 0.4913 | 0.0027 | 0.626 |
| 130 | 10.03 | 0.0924 | 0.2567 | 0.5132 | the rule fails | none |
| 131 | 10.10 | 0.1300 | 0.3456 | 0.6844 | 0.0441 | 0.408 |
| 132 | 10.44 | 0.2220 | 0.6448 | 1.2892 | 0.0395 | 0.233 |
| 133 | 10.66 | 0.1214 | 0.2838 | 0.5509 | the rule fails | none |
| 134 | 10.80 | 0.1816 | 0.4138 | 0.7998 | the rule fails | none |
| 135 | 10.84 | 0.1877 | 0.4241 | 0.8191 | 0.0151 | 0.362 |
| 136 | 11.18 | 0.0882 | 0.1989 | 0.3836 | 0.0572 | 0.622 |
| 137 | 11.27 | 0.3151 | 0.6892 | 1.3236 | 0.5038 | 0.133 |
| 138 | 11.44 | 0.2147 | 0.4962 | 0.9599 | the rule fails | none |
| 139 | 11.74 | 0.1821 | 0.4280 | 0.8309 | 0.4434 | 0.183 |
| 140 | 12.02 | 0.1089 | 0.2496 | 0.4820 | the rule fails | none |
| 141 | 12.38 | 0.1682 | 0.3854 | 0.7440 | 0.5537 | 0.169 |
| 142 | 12.55 | 0.0827 | 0.1909 | 0.3694 | 0.5303 | 0.221 |
| 143 | 13.22 | 0.2738 | 0.5718 | 1.0874 | the rule fails | none |
| 144 | 13.80 | 0.1640 | 0.3388 | 0.6422 | the rule fails | none |

Over the whole mesh at 300 K, with the branches numbered by frequency and the means weighted by heat capacity:

| Branch | Mean THz | Heat capacity (kJ/(m³ K)) | Mean speed (km/s) | Mean width (THz) | Particle conductivity (mW/(m K)) |
| --- | --- | --- | --- | --- | --- |
| 1 | 0.87 | 15.5 | 0.562 | 0.0497 | 54.7 |
| 2 | 1.04 | 15.4 | 0.723 | 0.0687 | 76.4 |
| 3 | 1.18 | 15.4 | 0.465 | 0.0629 | 11.8 |
| 4 | 1.27 | 15.6 | 0.492 | 0.0472 | 10.3 |
| 5 | 1.37 | 15.6 | 0.500 | 0.0610 | 9.6 |
| 6 | 1.51 | 15.6 | 0.496 | 0.0614 | 6.5 |
| 7 | 1.60 | 15.6 | 0.403 | 0.0577 | 4.4 |
| 8 | 1.72 | 15.6 | 0.558 | 0.0660 | 7.0 |
| 9 | 1.79 | 15.6 | 0.508 | 0.0664 | 4.3 |
| 10 | 1.86 | 15.5 | 0.564 | 0.0638 | 5.6 |
| 11 | 1.93 | 15.5 | 0.533 | 0.0849 | 3.9 |
| 12 | 1.99 | 15.5 | 0.482 | 0.0703 | 4.9 |
| 13 | 2.04 | 15.5 | 0.500 | 0.0692 | 3.9 |
| 14 | 2.09 | 15.5 | 0.529 | 0.0732 | 4.2 |
| 15 | 2.13 | 15.5 | 0.504 | 0.0725 | 3.7 |
| 16 | 2.18 | 15.5 | 0.477 | 0.0750 | 3.3 |
| 17 | 2.22 | 15.5 | 0.450 | 0.0740 | 3.3 |
| 18 | 2.27 | 15.5 | 0.480 | 0.0703 | 3.6 |
| 19 | 2.31 | 15.5 | 0.472 | 0.0715 | 3.7 |
| 20 | 2.35 | 15.5 | 0.463 | 0.0724 | 3.9 |
| 21 | 2.39 | 15.5 | 0.424 | 0.0687 | 2.8 |
| 22 | 2.43 | 15.5 | 0.400 | 0.0673 | 2.5 |
| 23 | 2.48 | 15.5 | 0.377 | 0.0792 | 2.2 |
| 24 | 2.52 | 15.4 | 0.408 | 0.0724 | 3.1 |
| 25 | 2.56 | 15.4 | 0.381 | 0.0657 | 2.8 |
| 26 | 2.60 | 15.4 | 0.383 | 0.0646 | 2.3 |
| 27 | 2.65 | 15.4 | 0.316 | 0.0681 | 1.7 |
| 28 | 2.69 | 15.4 | 0.367 | 0.0744 | 2.1 |
| 29 | 2.74 | 15.4 | 0.325 | 0.0858 | 2.0 |
| 30 | 2.79 | 15.4 | 0.318 | 0.0903 | 1.6 |
| 31 | 2.84 | 15.4 | 0.285 | 0.0983 | 1.5 |
| 32 | 2.91 | 15.4 | 0.329 | 0.0936 | 1.9 |
| 33 | 2.95 | 15.4 | 0.362 | 0.1009 | 2.5 |
| 34 | 3.00 | 15.4 | 0.328 | 0.1014 | 1.6 |
| 35 | 3.08 | 15.3 | 0.266 | 0.1079 | 0.8 |
| 36 | 3.13 | 15.3 | 0.352 | 0.1083 | 1.5 |
| 37 | 3.20 | 15.3 | 0.336 | 0.1193 | 1.1 |
| 38 | 3.27 | 15.3 | 0.317 | 0.1093 | 1.4 |
| 39 | 3.31 | 15.3 | 0.386 | 0.1099 | 2.3 |
| 40 | 3.35 | 15.3 | 0.350 | 0.1202 | 1.6 |
| 41 | 3.39 | 15.3 | 0.365 | 0.1199 | 1.4 |
| 42 | 3.44 | 15.3 | 0.340 | 0.1249 | 1.2 |
| 43 | 3.51 | 15.3 | 0.346 | 0.1378 | 1.1 |
| 44 | 3.56 | 15.2 | 0.315 | 0.1164 | 1.2 |
| 45 | 3.62 | 15.2 | 0.341 | 0.1195 | 1.5 |
| 46 | 3.67 | 15.2 | 0.274 | 0.1138 | 0.8 |
| 47 | 3.72 | 15.2 | 0.304 | 0.1148 | 0.9 |
| 48 | 3.80 | 15.2 | 0.354 | 0.1323 | 1.3 |
| 49 | 3.85 | 15.2 | 0.329 | 0.1523 | 1.0 |
| 50 | 3.89 | 15.2 | 0.404 | 0.1368 | 1.4 |
| 51 | 3.93 | 15.2 | 0.306 | 0.1356 | 0.8 |
| 52 | 3.98 | 15.1 | 0.321 | 0.1263 | 1.0 |
| 53 | 4.02 | 15.1 | 0.298 | 0.1264 | 0.8 |
| 54 | 4.06 | 15.1 | 0.316 | 0.1318 | 0.8 |
| 55 | 4.11 | 15.1 | 0.252 | 0.1274 | 0.5 |
| 56 | 4.15 | 15.1 | 0.267 | 0.1257 | 0.6 |
| 57 | 4.20 | 15.1 | 0.275 | 0.1266 | 0.6 |
| 58 | 4.24 | 15.1 | 0.248 | 0.1259 | 0.5 |
| 59 | 4.28 | 15.1 | 0.242 | 0.1302 | 0.5 |
| 60 | 4.34 | 15.0 | 0.267 | 0.1227 | 0.7 |
| 61 | 4.39 | 15.0 | 0.294 | 0.1205 | 0.8 |
| 62 | 4.45 | 15.0 | 0.235 | 0.1328 | 0.5 |
| 63 | 4.51 | 15.0 | 0.231 | 0.1292 | 0.4 |
| 64 | 4.59 | 15.0 | 0.256 | 0.1541 | 0.7 |
| 65 | 4.67 | 15.0 | 0.220 | 0.1502 | 0.4 |
| 66 | 4.72 | 14.9 | 0.151 | 0.1371 | 0.2 |
| 67 | 4.78 | 14.9 | 0.205 | 0.1397 | 0.3 |
| 68 | 4.83 | 14.9 | 0.266 | 0.1389 | 0.5 |
| 69 | 4.88 | 14.9 | 0.248 | 0.1419 | 0.4 |
| 70 | 4.96 | 14.9 | 0.223 | 0.1506 | 0.3 |
| 71 | 4.99 | 14.9 | 0.221 | 0.1559 | 0.3 |
| 72 | 5.04 | 14.8 | 0.206 | 0.1510 | 0.3 |
| 73 | 5.09 | 14.8 | 0.229 | 0.1470 | 0.3 |
| 74 | 5.13 | 14.8 | 0.199 | 0.1533 | 0.2 |
| 75 | 5.17 | 14.8 | 0.189 | 0.1573 | 0.2 |
| 76 | 5.23 | 14.8 | 0.208 | 0.1548 | 0.3 |
| 77 | 5.29 | 14.8 | 0.210 | 0.1557 | 0.3 |
| 78 | 5.34 | 14.7 | 0.215 | 0.1516 | 0.3 |
| 79 | 5.41 | 14.7 | 0.259 | 0.1449 | 0.5 |
| 80 | 5.47 | 14.7 | 0.194 | 0.1358 | 0.3 |
| 81 | 5.52 | 14.7 | 0.218 | 0.1495 | 0.3 |
| 82 | 5.58 | 14.7 | 0.165 | 0.1605 | 0.2 |
| 83 | 5.64 | 14.6 | 0.182 | 0.1726 | 0.2 |
| 84 | 5.71 | 14.6 | 0.293 | 0.1843 | 0.5 |
| 85 | 5.79 | 14.6 | 0.139 | 0.1752 | 0.1 |
| 86 | 5.85 | 14.6 | 0.169 | 0.1842 | 0.2 |
| 87 | 5.94 | 14.5 | 0.174 | 0.2114 | 0.2 |
| 88 | 6.03 | 14.5 | 0.294 | 0.2676 | 0.3 |
| 89 | 6.10 | 14.5 | 0.248 | 0.2641 | 0.2 |
| 90 | 6.23 | 14.4 | 0.308 | 0.3704 | 0.2 |
| 91 | 6.31 | 14.4 | 0.364 | 0.3479 | 0.4 |
| 92 | 6.45 | 14.3 | 0.239 | 0.2736 | 0.2 |
| 93 | 6.56 | 14.3 | 0.297 | 0.2922 | 0.3 |
| 94 | 6.68 | 14.2 | 0.090 | 0.2995 | 0.0 |
| 95 | 6.81 | 14.2 | 0.190 | 0.3130 | 0.1 |
| 96 | 6.93 | 14.1 | 0.172 | 0.3849 | 0.1 |
| 97 | 7.05 | 14.1 | 0.313 | 0.4395 | 0.3 |
| 98 | 7.12 | 14.1 | 0.245 | 0.5495 | 0.1 |
| 99 | 7.25 | 14.0 | 0.230 | 0.3776 | 0.1 |
| 100 | 7.38 | 14.0 | 0.182 | 0.3061 | 0.1 |
| 101 | 7.49 | 13.9 | 0.177 | 0.2913 | 0.1 |
| 102 | 7.54 | 13.9 | 0.186 | 0.2893 | 0.1 |
| 103 | 7.60 | 13.9 | 0.285 | 0.2548 | 0.4 |
| 104 | 7.68 | 13.8 | 0.233 | 0.2805 | 0.2 |
| 105 | 7.79 | 13.8 | 0.164 | 0.3491 | 0.1 |
| 106 | 7.86 | 13.7 | 0.224 | 0.2903 | 0.3 |
| 107 | 7.92 | 13.7 | 0.256 | 0.3642 | 0.3 |
| 108 | 8.02 | 13.7 | 0.243 | 0.2762 | 0.2 |
| 109 | 8.22 | 13.6 | 0.417 | 0.2461 | 1.0 |
| 110 | 8.34 | 13.5 | 0.533 | 0.3349 | 0.8 |
| 111 | 8.41 | 13.5 | 0.381 | 0.2915 | 0.4 |
| 112 | 8.51 | 13.4 | 0.398 | 0.2809 | 0.5 |
| 113 | 8.59 | 13.4 | 0.336 | 0.3453 | 0.3 |
| 114 | 8.65 | 13.4 | 0.245 | 0.3168 | 0.2 |
| 115 | 8.72 | 13.3 | 0.320 | 0.3407 | 0.4 |
| 116 | 8.78 | 13.3 | 0.360 | 0.2696 | 0.8 |
| 117 | 8.89 | 13.3 | 0.341 | 0.2597 | 0.6 |
| 118 | 8.97 | 13.2 | 0.286 | 0.2836 | 0.3 |
| 119 | 9.04 | 13.2 | 0.229 | 0.3806 | 0.1 |
| 120 | 9.13 | 13.2 | 0.156 | 0.2868 | 0.1 |
| 121 | 9.21 | 13.1 | 0.239 | 0.3576 | 0.2 |
| 122 | 9.26 | 13.1 | 0.240 | 0.2625 | 0.3 |
| 123 | 9.33 | 13.0 | 0.219 | 0.3136 | 0.2 |
| 124 | 9.46 | 13.0 | 0.273 | 0.7042 | 0.2 |
| 125 | 9.62 | 12.9 | 0.239 | 0.4359 | 0.2 |
| 126 | 9.78 | 12.8 | 0.218 | 0.2986 | 0.1 |
| 127 | 9.84 | 12.8 | 0.127 | 0.2970 | 0.1 |
| 128 | 9.90 | 12.8 | 0.228 | 0.4122 | 0.1 |
| 129 | 10.02 | 12.7 | 0.140 | 0.6507 | 0.0 |
| 130 | 10.08 | 12.7 | 0.121 | the rule fails | 0.0 |
| 131 | 10.25 | 12.6 | 0.238 | 0.4064 | 0.1 |
| 132 | 10.54 | 12.4 | 0.188 | 3.0016 | 0.1 |
| 133 | 10.67 | 12.4 | 0.135 | the rule fails | 0.0 |
| 134 | 10.74 | 12.3 | 0.124 | the rule fails | 0.0 |
| 135 | 10.86 | 12.2 | 0.126 | 0.3769 | 0.0 |
| 136 | 11.13 | 12.1 | 0.085 | 0.8177 | 0.0 |
| 137 | 11.18 | 12.1 | 0.128 | 2.1217 | 0.0 |
| 138 | 11.44 | 11.9 | 0.076 | the rule fails | 0.0 |
| 139 | 11.62 | 11.8 | 0.151 | 2.1643 | 0.0 |
| 140 | 11.94 | 11.7 | 0.089 | the rule fails | 0.0 |
| 141 | 12.23 | 11.5 | 0.318 | 0.8907 | 0.3 |
| 142 | 12.64 | 11.3 | 0.247 | 1.3522 | 0.1 |
| 143 | 13.19 | 10.9 | 0.056 | the rule fails | 0.0 |
| 144 | 13.81 | 10.6 | 0.116 | the rule fails | 0.0 |

The heat capacity comes to 2.07 MJ/(m³ K), and the last column to 0.308 W/(m K). The mean mode moves at 0.30 km/s and has a width of 0.37 THz, against a mean spacing between branches of 13.85/144 = 0.096 THz. Weighted by the particle conductivity, the median speed is 1.14 km/s, the median lifetime 4.4 ps and the median mean free path 4.5 nm.

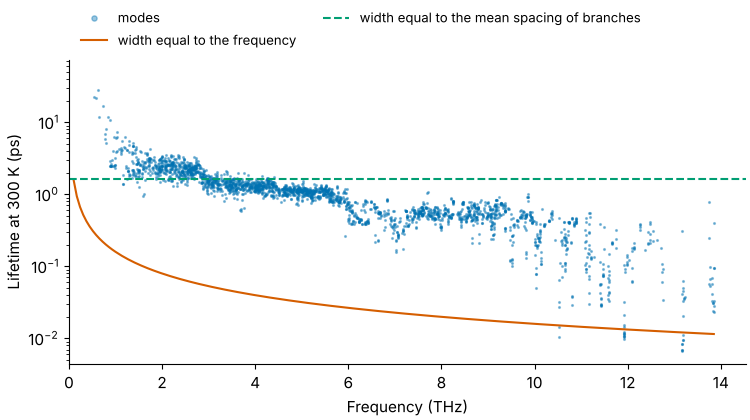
The lifetimes at 300 K of 2,500 modes of S4, picked at random from the mesh's distinct wave vectors. Modes below the dashed line overlap their neighbours, as do some above it where branches crowd. Below the solid line a mode would hardly oscillate, and 18 of those drawn lie there. The short lifetimes in flat branches from 10.0 THz up are probably artefacts of the rule for isotopes, which fails there.

### The conductivity

Conductivities are in W/(m K). x, y and z are the Cartesian axes in which the conventional cell's unit vectors are a = (1.000, 0.001, 0.000), b = (−0.010, 1.000, 0.001), c = (−0.001, −0.001, 1.000).

| T (K) | xx | yy | zz | yz | xz | xy | Mean as particles | Mean between branches | Mean in total | Width ÷ frequency, capped at 100%, mean by heat capacity |
| --- | --- | --- | --- | --- | --- | --- | --- | --- | --- | --- |
| 50 | 3.870 | 2.346 | 1.910 | −0.142 | 0.045 | 0.143 | 2.671 | 0.038 | 2.709 | 0.4% |
| 100 | 1.849 | 0.882 | 0.755 | −0.040 | 0.014 | 0.046 | 1.037 | 0.125 | 1.162 | 1.0% |
| 150 | 1.325 | 0.614 | 0.543 | −0.018 | 0.007 | 0.028 | 0.646 | 0.182 | 0.828 | 1.6% |
| 200 | 1.084 | 0.513 | 0.463 | −0.009 | 0.004 | 0.020 | 0.472 | 0.215 | 0.687 | 2.2% |
| 300 | 0.848 | 0.430 | 0.397 | −0.001 | 0.002 | 0.013 | 0.308 | 0.250 | 0.558 | 3.4% |
| 400 | 0.728 | 0.395 | 0.369 | 0.002 | 0.001 | 0.010 | 0.230 | 0.268 | 0.498 | 4.5% |
| 500 | 0.654 | 0.377 | 0.354 | 0.004 | 0.001 | 0.008 | 0.183 | 0.278 | 0.462 | 5.7% |
| 600 | 0.603 | 0.366 | 0.345 | 0.005 | 0.000 | 0.007 | 0.153 | 0.285 | 0.438 | 6.8% |
| 750 | 0.550 | 0.356 | 0.337 | 0.005 | 0.000 | 0.005 | 0.122 | 0.292 | 0.414 | 8.5% |
| 900 | 0.513 | 0.350 | 0.331 | 0.005 | 0.000 | 0.004 | 0.102 | 0.297 | 0.398 | 10.2% |

At 300 K the principal values are 0.397, 0.429 and 0.849, and the terms between branches give 45% of the mean. From 300 to 600 K the mean goes as T to the power −0.35, where particles with a classical heat capacity would give −1. The value at 50 K hangs on few modes, and is the least sure.

With the heat capacity C, the mean conductivity gives the diffusivity κ/C, which sets how fast a change of temperature spreads, and the effusivity √(κC), which sets how much heat a surface takes up.

| T (K) | κ (W/(m K)) | C (MJ/(m³ K)) | Diffusivity (mm²/s) | Effusivity (W √s/(m² K)) |
| --- | --- | --- | --- | --- |
| 100 | 1.16 | 1.31 | 0.889 | 1230 |
| 300 | 0.558 | 2.07 | 0.270 | 1080 |
| 600 | 0.438 | 2.21 | 0.199 | 980 |

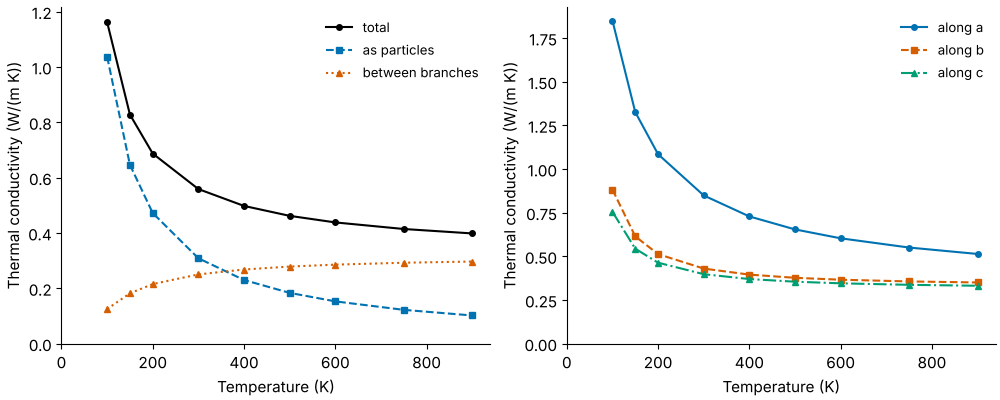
The lattice's thermal conductivity of S4, from the first run (on a mesh, with Lorentzian lines), as the mean over directions with its two parts (left), and in total along the conventional cell's axes (right).

### Which phonons carry it

| Frequency (THz) | Particle conductivity at 300 K (mW/(m K)) |
| --- | --- |
| 0.00 to 0.69 | 84.3 |
| 0.69 to 1.39 | 83.2 |
| 1.39 to 2.08 | 40.9 |
| 2.08 to 2.77 | 43.7 |
| 2.77 to 3.46 | 18.8 |
| 3.46 to 4.16 | 13.4 |
| 4.16 to 4.85 | 6.1 |
| 4.85 to 5.54 | 4.1 |
| 5.54 to 6.23 | 2.0 |
| 6.23 to 6.93 | 1.3 |
| 6.93 to 7.62 | 1.3 |
| 7.62 to 8.31 | 2.4 |
| 8.31 to 9.00 | 4.4 |
| 9.00 to 9.70 | 1.3 |
| 9.70 to 10.39 | 0.5 |
| 10.39 to 11.08 | 0.2 |
| 11.08 to 11.77 | 0.1 |
| 11.77 to 12.47 | 0.3 |
| 12.47 to 13.16 | 0.1 |
| 13.16 to 13.85 | 0.0 |

| Mean free path up to (nm) | Share of the particle conductivity |
| --- | --- |
| 0.12 | 0.5% |
| 0.24 | 2.5% |
| 0.48 | 7.6% |
| 0.96 | 16.3% |
| 1.9 | 33.4% |
| 3.9 | 47.7% |
| 7.7 | 54.8% |
| 15 | 61.8% |
| 31 | 73.4% |
| 62 | 93.4% |

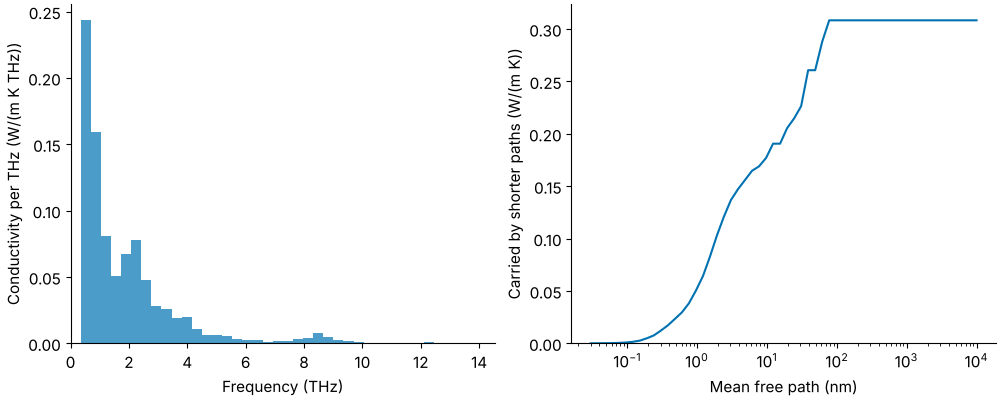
Which phonons of S4 carry the particle part of the conductivity at 300 K, by frequency (left) and accumulated over mean free path (right). Half of it comes from under 1.2 THz, and half from paths shorter than 4.5 nm.

Walls a distance L apart add a rate of about v/L to each mode. This is the mean conductivity with them, taking the terms between branches as unchanged, beside that of an isotopically pure crystal.

| T (K) | Large crystal | L = 10 nm | L = 30 nm | L = 100 nm | L = 1,000 nm | No isotopes |
| --- | --- | --- | --- | --- | --- | --- |
| 100 | 1.16 | 0.487 | 0.656 | 0.844 | 1.10 | 1.17 |
| 300 | 0.558 | 0.430 | 0.478 | 0.521 | 0.553 | 0.561 |
| 600 | 0.438 | 0.391 | 0.412 | 0.428 | 0.437 | 0.439 |

### Convergence

At 300 K, as means over directions in W/(m K):

| Run | Wave vectors | Range of the constants (Å) | As particles | Between branches | Total |
| --- | --- | --- | --- | --- | --- |
| Main | 90 | 5.68 | 0.308 | 0.250 | 0.558 |
| Coarser mesh | 36 | 5.68 | 0.202 | 0.253 | 0.455 |
| Coarser mesh and shorter range | 36 | 4.65 | 0.213 | 0.252 | 0.464 |

The bar below also uses the test against r²SCAN+rVV10 that was made for the thermal expansion, in which the potential's harmonic forces were 1.03 times DFT's, and its anharmonic ones 1.01 times.

The runs' differences give an error bar on the mean at 300 K. Where the finer mesh gives more, what a mesh misses is taken to go as its spacing. The particle part goes as the harmonic constants to the power 3.5, over the square of the cubic ones, and the coherence roughly as the root of the harmonic ones. Scaling each set to match DFT's forces gives the last two rows.

| Source | Arithmetic | Change (W/(m K)) |
| --- | --- | --- |
| Mesh, carried on to an endless one | (0.558 − 0.455)/(∛(90/36) − 1) | 0.288 |
| Range of the constants | 0.464 − 0.455 | 0.009 |
| The potential against DFT, in the particle part | 0.308 × (1.01²/1.03^3.5 − 1) | −0.025 |
| The potential against DFT, in the coherence | 0.250 × (1/√1.03 − 1) | −0.004 |

The root of the sum of their squares is 0.289 W/(m K).

A finite mesh misses the longest sound waves, and relaxation times treat collisions that keep the crystal momentum as if they resisted the flow. Both tend to make the value too low, and leaving out four-phonon scattering and defects makes it too high.

## The polymorph's values

At 300 K the mean is 0.6 ± 0.3 W/(m K). That bar is the mean's alone, and covers the mesh and the range of the third-order constants, and the potential's difference from DFT. It doesn't cover the harmonic supercell's size, four-phonon scattering, the shift of frequencies with temperature or defects, which may matter more.

At 300 K S4 conducts 0.848, 0.429 and 0.397 W/(m K) along its conventional axes a, b and c. Half of its particle part comes from mean free paths under 4.5 nm, and grains of 30 nm would bring the mean down to 0.478 W/(m K).

In S4 a coarser mesh changes the value at 300 K by −18%, so it isn't converged to better than that. This is the lattice's part alone. If it is a metal, as in the DFT that relaxed it, the electrons carry heat too and scatter the phonons, and both are left out. In S4 42% of the rms force at 600 K isn't harmonic, so its values at that temperature and above are rough. No separate long-range electric term is added to the phonons, so the splitting of longitudinal from transverse optical modes is missing at Γ and rough near it. The values are for a perfect crystal, and assume that the phase survives at each temperature.


